# Inelastic neutron scattering: Np5Ge4F28, polymorph S4

The nominal charges in Np5Ge4F28 are Np +4, Ge +2 and F -1.

The potential here is PET-OMat (pet-omat-s v1.0.0), an open one that learned PBE and covers these elements. It has no spin–orbit coupling, and no bar covers that. Np is given a mass of 237.05, and the heat and damage of radioactive decay are left out.

A neutron that creates a phonon loses that phonon's energy, so the scattering at each momentum transfer Q maps the spectrum. For one mode of angular frequency ω and eigenvector e, the strength is |Σ b·exp(−Q·U·Q/2)·(Q·e)/√m|²·(n + 1)·ħ/(2ω). Σ runs over the primitive cell's N atoms, b is the natural element's coherent scattering length in pymatgen's table, U the atom's mean square displacement, m its mass and n the mode's occupation. The dynamical matrix is taken at Q with the atoms' positions in its phases, so e already holds the phase factor through which the atoms interfere. S(Q, E) is the sum of the strengths in an energy bin, averaged over the directions of Q, and divided by N and by the bin's width. Modes under 0.1 THz are left out.

Polymorph S4 is an ensemble of orderings. This covers ordering F3-1 (P1, 37 atoms) and ordering F3-2 (P1, 37 atoms), which stand for 89% and 11% of its weight at 300 K, each for itself and for any uncalculated orderings that are assigned to it.

## Ordering F3-1

The phonons are PET-OMat's, from a supercell of 333 atoms. In each of 40 shells of Q, 0.25 1/Å thick, 100 vectors were drawn at random. The table gives S(Q, E) in thousandths of fm² per meV and atom, averaged over ranges of Q in 1/Å. Empty rows are skipped. Below the optical modes the scattering comes from few of the vectors, and is the least sure. Warming fills the low modes, but its thermal factor also weakens every one-phonon line, so the warm spectrum can lie under the cold one at high energies.

| Energy (meV) | 20 K, Q 0 to 2 | 20 K, Q 2 to 4 | 20 K, Q 4 to 6 | 20 K, Q 6 to 8 | 20 K, Q 8 to 10 | 300 K, Q 2 to 10 |
| --- | --- | --- | --- | --- | --- | --- |
| 0.0 to 1.8 | 2.5 | 28.0 | 44.9 | 150.7 | 167.3 | 440.7 |
| 1.8 to 3.6 | 9.7 | 94.1 | 226.9 | 408.4 | 570.6 | 895.4 |
| 3.6 to 5.3 | 10.2 | 94.7 | 218.7 | 414.9 | 544.3 | 653.6 |
| 5.3 to 7.1 | 6.7 | 72.5 | 172.1 | 320.0 | 433.2 | 383.2 |
| 7.1 to 8.9 | 6.0 | 64.0 | 155.9 | 270.1 | 361.6 | 262.0 |
| 8.9 to 10.7 | 5.3 | 62.2 | 146.4 | 246.0 | 337.9 | 207.2 |
| 10.7 to 12.5 | 5.1 | 54.7 | 140.3 | 225.6 | 320.2 | 168.5 |
| 12.5 to 14.2 | 5.5 | 61.4 | 147.0 | 243.3 | 331.4 | 160.5 |
| 14.2 to 16.0 | 4.4 | 46.1 | 109.1 | 185.0 | 245.1 | 111.4 |
| 16.0 to 17.8 | 3.8 | 40.8 | 95.9 | 165.5 | 219.0 | 94.8 |
| 17.8 to 19.6 | 3.1 | 30.6 | 75.2 | 130.4 | 171.1 | 69.3 |
| 19.6 to 21.3 | 4.7 | 40.7 | 98.9 | 173.7 | 220.8 | 86.2 |
| 21.3 to 23.1 | 4.4 | 33.9 | 79.9 | 136.8 | 185.3 | 64.6 |
| 23.1 to 24.9 | 3.5 | 25.1 | 59.6 | 100.0 | 136.5 | 46.6 |
| 24.9 to 26.7 | 3.6 | 23.1 | 56.2 | 99.0 | 127.4 | 43.5 |
| 26.7 to 28.5 | 2.6 | 13.9 | 33.8 | 56.7 | 78.3 | 24.8 |
| 28.5 to 30.2 | 3.6 | 20.2 | 50.2 | 88.4 | 119.1 | 38.1 |
| 30.2 to 32.0 | 2.0 | 10.5 | 27.9 | 44.2 | 64.0 | 18.8 |
| 32.0 to 33.8 | 3.7 | 16.6 | 40.2 | 66.8 | 96.6 | 27.6 |
| 33.8 to 35.6 | 2.3 | 11.9 | 30.9 | 51.5 | 74.6 | 22.9 |
| 35.6 to 37.4 | 2.6 | 13.1 | 34.1 | 56.6 | 82.4 | 24.6 |
| 37.4 to 39.1 | 2.7 | 15.0 | 38.3 | 67.8 | 90.6 | 29.4 |
| 39.1 to 40.9 | 1.5 | 7.4 | 19.0 | 33.3 | 46.7 | 14.4 |
| 40.9 to 42.7 | 1.4 | 7.4 | 18.7 | 33.7 | 45.4 | 13.7 |
| 42.7 to 44.5 | 0.9 | 4.1 | 12.0 | 19.2 | 27.2 | 7.9 |
| 44.5 to 46.2 | 0.5 | 2.1 | 5.5 | 9.1 | 14.0 | 4.1 |
| 46.2 to 48.0 | 0.8 | 4.7 | 11.2 | 19.6 | 29.0 | 8.3 |
| 48.0 to 49.8 | 1.7 | 8.2 | 22.5 | 37.3 | 51.4 | 14.5 |
| 49.8 to 51.6 | 0.8 | 3.6 | 9.5 | 15.6 | 22.8 | 6.2 |
| 51.6 to 53.4 | 0.2 | 0.9 | 2.8 | 4.3 | 6.1 | 1.7 |
| 53.4 to 55.1 | 0.6 | 2.7 | 7.2 | 12.1 | 17.1 | 4.5 |
| 55.1 to 56.9 | 0.8 | 3.5 | 9.3 | 15.2 | 21.9 | 5.0 |
| 56.9 to 58.7 | 0.7 | 3.1 | 8.3 | 13.1 | 19.3 | 4.5 |
| 58.7 to 60.5 | 0.9 | 4.2 | 10.9 | 17.7 | 27.5 | 5.8 |
| 60.5 to 62.3 | 0.9 | 3.7 | 9.1 | 14.8 | 21.5 | 5.0 |
| 62.3 to 64.0 | 0.6 | 2.3 | 6.5 | 10.0 | 15.5 | 3.2 |
| 64.0 to 65.8 | 0.6 | 2.1 | 5.4 | 9.2 | 15.5 | 3.2 |
| 65.8 to 67.6 | 0.1 | 0.2 | 0.7 | 1.0 | 1.8 | 0.3 |
| 67.6 to 69.4 | 0.5 | 2.0 | 4.9 | 7.9 | 11.8 | 2.5 |

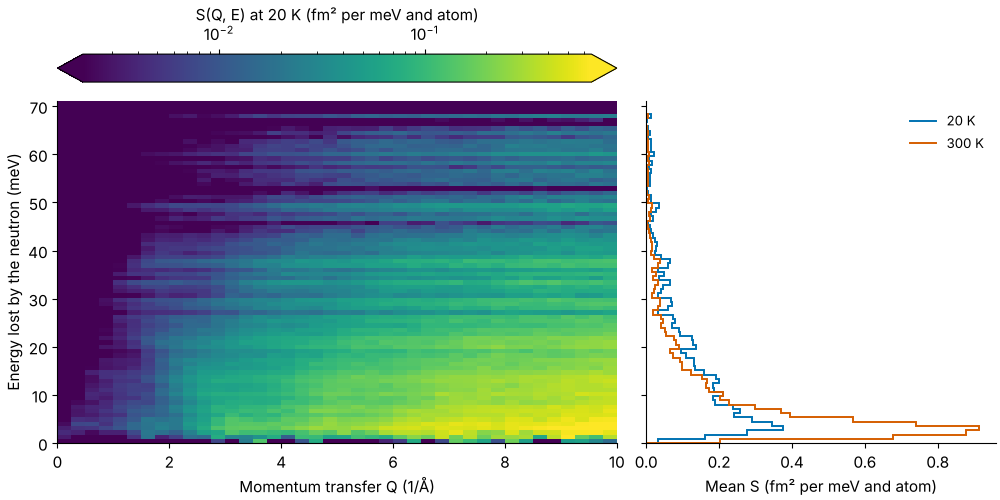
The coherent one-phonon scattering by a powder of ordering F3-1 at 20 K (left, on a logarithmic scale), and its mean over Q from 2 to 10 1/Å at two temperatures (right). The speckle comes from sampling 100 vectors in each shell of Q.

These are the peaks of the mean spectrum at 20 K. A peak is a bin, 0.89 meV wide, that stands over three combined standard errors above the dip between it and any higher one. The search starts after the first bin that lies wholly above 0.1 THz, and at most the ten highest are listed.

| Energy (meV) | THz | S (fm² per meV and atom) | Standard error of S over ten batches of directions |
| --- | --- | --- | --- |
| 3.1 | 0.75 | 0.3742 | ±0.0091 |
| 10.2 | 2.47 | 0.2119 | ±0.0029 |
| 12.9 | 3.12 | 0.1990 | ±0.0021 |
| 20.0 | 4.84 | 0.1376 | ±0.0016 |
| 25.3 | 6.13 | 0.0792 | ±0.0012 |
| 28.9 | 6.99 | 0.0697 | ±0.0010 |
| 33.3 | 8.06 | 0.0652 | ±0.0006 |
| 35.1 | 8.49 | 0.0488 | ±0.0006 |
| 37.8 | 9.14 | 0.0663 | ±0.0009 |
| 49.4 | 11.93 | 0.0338 | ±0.0004 |

## Ordering F3-2

The phonons are PET-OMat's, from a supercell of 333 atoms. In each of 40 shells of Q, 0.25 1/Å thick, 100 vectors were drawn at random. The table gives S(Q, E) in thousandths of fm² per meV and atom, averaged over ranges of Q in 1/Å. Empty rows are skipped. Below the optical modes the scattering comes from few of the vectors, and is the least sure. Warming fills the low modes, but its thermal factor also weakens every one-phonon line, so the warm spectrum can lie under the cold one at high energies.

| Energy (meV) | 20 K, Q 0 to 2 | 20 K, Q 2 to 4 | 20 K, Q 4 to 6 | 20 K, Q 6 to 8 | 20 K, Q 8 to 10 | 300 K, Q 2 to 10 |
| --- | --- | --- | --- | --- | --- | --- |
| 0.0 to 1.8 | 1.2 | 14.6 | 37.5 | 85.5 | 121.5 | 329.5 |
| 1.8 to 3.6 | 8.0 | 86.7 | 187.4 | 351.9 | 527.4 | 864.7 |
| 3.6 to 5.4 | 9.5 | 102.0 | 246.6 | 443.0 | 574.4 | 702.6 |
| 5.4 to 7.2 | 6.0 | 71.4 | 171.1 | 316.0 | 422.3 | 391.3 |
| 7.2 to 9.0 | 6.5 | 77.7 | 185.1 | 318.6 | 433.8 | 321.9 |
| 9.0 to 10.7 | 5.6 | 61.6 | 152.9 | 268.8 | 344.6 | 229.1 |
| 10.7 to 12.5 | 4.9 | 51.1 | 131.3 | 216.5 | 289.0 | 168.4 |
| 12.5 to 14.3 | 4.7 | 49.9 | 123.1 | 205.0 | 280.4 | 141.4 |
| 14.3 to 16.1 | 4.9 | 50.9 | 118.5 | 208.9 | 277.3 | 130.0 |
| 16.1 to 17.9 | 4.5 | 46.1 | 107.8 | 181.4 | 244.6 | 104.8 |
| 17.9 to 19.7 | 4.4 | 39.7 | 93.0 | 161.3 | 204.6 | 83.9 |
| 19.7 to 21.5 | 3.6 | 29.6 | 69.0 | 118.5 | 161.9 | 62.3 |
| 21.5 to 23.3 | 4.1 | 31.2 | 73.2 | 121.0 | 169.6 | 60.7 |
| 23.3 to 25.1 | 3.3 | 22.5 | 56.4 | 92.0 | 125.9 | 43.6 |
| 25.1 to 26.9 | 3.7 | 22.6 | 55.8 | 97.0 | 125.4 | 41.6 |
| 26.9 to 28.7 | 3.5 | 19.2 | 45.4 | 74.2 | 106.4 | 32.2 |
| 28.7 to 30.4 | 3.4 | 15.6 | 38.6 | 66.8 | 91.0 | 27.6 |
| 30.4 to 32.2 | 3.4 | 17.2 | 43.1 | 75.2 | 107.8 | 32.2 |
| 32.2 to 34.0 | 2.9 | 13.6 | 34.8 | 58.8 | 80.0 | 26.0 |
| 34.0 to 35.8 | 2.3 | 12.1 | 29.4 | 51.7 | 71.4 | 23.7 |
| 35.8 to 37.6 | 2.4 | 13.3 | 36.4 | 60.7 | 80.9 | 27.8 |
| 37.6 to 39.4 | 1.9 | 9.5 | 23.6 | 40.7 | 58.3 | 17.7 |
| 39.4 to 41.2 | 0.9 | 4.7 | 13.1 | 21.6 | 29.9 | 9.4 |
| 41.2 to 43.0 | 1.5 | 7.6 | 20.8 | 35.4 | 52.7 | 15.5 |
| 43.0 to 44.8 | 1.4 | 8.8 | 22.9 | 36.8 | 57.3 | 15.9 |
| 44.8 to 46.6 | 1.3 | 8.1 | 20.5 | 35.0 | 49.8 | 13.9 |
| 46.6 to 48.4 | 1.4 | 6.1 | 17.2 | 30.0 | 42.0 | 11.7 |
| 48.4 to 50.1 | 0.6 | 3.4 | 8.9 | 13.5 | 21.1 | 5.5 |
| 50.1 to 51.9 | 0.4 | 1.7 | 4.8 | 6.6 | 10.1 | 2.8 |
| 51.9 to 53.7 | 0.8 | 3.7 | 9.3 | 16.0 | 23.7 | 6.0 |
| 53.7 to 55.5 | 0.8 | 3.4 | 8.9 | 14.6 | 21.3 | 5.8 |
| 55.5 to 57.3 | 0.5 | 2.1 | 5.5 | 9.5 | 14.2 | 3.8 |
| 57.3 to 59.1 | 0.6 | 2.5 | 6.0 | 11.2 | 15.7 | 3.7 |
| 59.1 to 60.9 | 0.6 | 2.2 | 6.1 | 9.0 | 15.0 | 3.4 |
| 60.9 to 62.7 | 1.1 | 4.9 | 12.6 | 20.8 | 29.6 | 7.0 |
| 62.7 to 64.5 | 0.6 | 2.0 | 5.4 | 8.4 | 13.8 | 3.1 |
| 66.3 to 68.1 | 0.3 | 1.1 | 2.6 | 4.3 | 6.5 | 1.4 |
| 68.1 to 69.8 | 0.2 | 1.0 | 3.0 | 4.3 | 6.8 | 1.4 |

These are the peaks of the mean spectrum at 20 K. A peak is a bin, 0.90 meV wide, that stands over three combined standard errors above the dip between it and any higher one. The search starts after the first bin that lies wholly above 0.1 THz, and at most the ten highest are listed.

| Energy (meV) | THz | S (fm² per meV and atom) | Standard error of S over ten batches of directions |
| --- | --- | --- | --- |
| 3.1 | 0.76 | 0.3524 | ±0.0053 |
| 8.5 | 2.06 | 0.2828 | ±0.0045 |
| 12.1 | 2.92 | 0.1821 | ±0.0017 |
| 15.7 | 3.79 | 0.1720 | ±0.0020 |
| 17.5 | 4.22 | 0.1511 | ±0.0017 |
| 21.9 | 5.30 | 0.1109 | ±0.0014 |
| 26.4 | 6.39 | 0.0795 | ±0.0006 |
| 31.8 | 7.69 | 0.0690 | ±0.0012 |
| 35.4 | 8.55 | 0.0520 | ±0.0009 |
| 37.2 | 8.99 | 0.0571 | ±0.0006 |

## Limits

As a test, six supercells were drawn from the harmonic phonons' own distribution of displacements, with zero-point motion. This is the rms force that the harmonic constants miss in them, as a share of the whole, at the first of 100, 300 and 600 K where it passes 40%. A large share need not shift an element's mean frequency much.

| T (K) | All atoms of ordering F3-1 | F | Ge | Np |
| --- | --- | --- | --- | --- |
| 300 | 53% | 52% | 69% | 40% |

| T (K) | All atoms of ordering F3-2 | F | Ge | Np |
| --- | --- | --- | --- | --- |
| 300 | 47% | 48% | 50% | 43% |

The bars cover the sampling alone. Incoherent scattering, absorption, scattering by several phonons and the modes' widths are left out, as is which Q and E an instrument can reach. For these phonons DFT's structure of ordering F3-1 was relaxed afresh in PET-OMat, which changed it by 10.1% in volume and up to 0.69 Å in an atom's place. The phonons are those of the result, which can differ from the search's structure too. For these phonons DFT's structure of ordering F3-2 was relaxed afresh in PET-OMat, which changed it by 8.8% in volume and up to 0.64 Å in an atom's place. The phonons are those of the result, which can differ from the search's structure too. In ordering F3-1 53% of the rms force at 300 K isn't harmonic, so its values at that temperature and above are rough. In ordering F3-2 47% of the rms force at 300 K isn't harmonic, so its values at that temperature and above are rough. No separate long-range electric term is added to the phonons, so the splitting of longitudinal from transverse optical modes is missing at Γ and rough near it. The potential has no spins, and magnetic scattering is left out.


Relaxed in PET-OMat, ordering F3-2 of S4 has the same structure as S11, with no atom over 0.03 Å from its counterpart. So these
  values are that one structure's, and can't tell those polymorphs apart.